# The orderings of Sr2CdSi6Pb3O18 on framework F4

The nominal charges in Sr2CdSi6Pb3O18 are Sr +2, Cd +2, Si +4, Pb +2 and O -2. This lists ways in which its elements can be arranged on one framework, each relaxed, atoms and cell together. These energies come from a learned interatomic potential, not from DFT, and are for static structures at zero pressure.

Framework F4 was taken from state S3640. In its cell of 60 atoms, Sr, Cd and Pb share sites, which gives 13860 arrangements. With the shared sites taken as alike it has space group Pm-3m, and 192 symmetry operations map the cell on itself. Symmetry leaves 340 distinct ones, and all were relaxed.

The mean cell, in Å and degrees: a 7.295, b 7.295, c 10.945, α 90.0, β 90.0, γ 90.0
Its other atoms, in fractional coordinates:
Si 0.749 0.750 0.500
Si 0.750 0.750 0.167
Si 0.250 0.750 0.167
Si 0.251 0.750 0.500
Si 0.250 0.751 0.833
Si 0.750 0.751 0.833
Si 0.749 0.250 0.500
Si 0.750 0.250 0.167
Si 0.250 0.250 0.167
Si 0.251 0.250 0.500
Si 0.250 0.249 0.833
Si 0.750 0.249 0.833
O 0.749 0.000 0.167
O 0.500 0.750 0.833
O 0.500 0.750 0.167
O 0.750 0.751 0.000
O 0.250 0.751 0.667
O 0.750 0.000 0.833
O 0.249 0.751 0.000
O 0.000 0.750 0.501
O 0.251 0.000 0.167
O 0.749 0.000 0.501
O 0.000 0.751 0.833
O 0.251 0.750 0.333
O 0.749 0.750 0.333
O 0.750 0.751 0.667
O 0.500 0.751 0.500
O 0.251 0.000 0.501
O 0.000 0.750 0.166
O 0.250 0.000 0.833
O 0.749 0.500 0.166
O 0.500 0.249 0.833
O 0.500 0.250 0.167
O 0.750 0.249 0.000
O 0.250 0.249 0.667
O 0.750 0.500 0.833
O 0.250 0.249 0.000
O 0.000 0.250 0.501
O 0.251 0.500 0.166
O 0.749 0.500 0.500
O 0.000 0.249 0.833
O 0.251 0.250 0.333
O 0.749 0.250 0.333
O 0.750 0.249 0.667
O 0.500 0.249 0.500
O 0.251 0.500 0.500
O 0.000 0.250 0.166
O 0.250 0.500 0.833
The shared sites:
1 0.500 0.000 0.334
2 0.000 0.000 0.333
3 0.500 0.000 0.667
4 0.000 0.000 0.000
5 0.000 0.000 0.666
6 0.500 0.000 0.000
7 0.500 0.500 0.333
8 0.000 0.500 0.334
9 0.500 0.500 0.667
10 0.000 0.500 0.000
11 0.000 0.500 0.666
12 0.500 0.500 0.000

Each line gives the elements on the shared sites in that order, the space group before relaxing if it isn't P1, the number of arrangements that symmetry makes the same as this one, the relaxed volume in Å³/atom, and the energy in meV per atom above the lowest state of Sr2CdSi6Pb3O18 that the search found. These are the 100 lowest of the 340, in no order.

Pb Pb Pb Cd Pb Cd Pb Sr Pb Sr Sr Sr, Pmmm, ×24, 9.71, +327.5
Cd Cd Pb Pb Sr Sr Pb Sr Pb Pb Pb Sr, Pmm2, ×48, 9.71, +328.1
Pb Cd Pb Sr Cd Pb Pb Sr Pb Sr Pb Sr, Pmm2, ×48, 9.71, +327.5
Pb Pb Cd Sr Cd Pb Pb Sr Sr Pb Sr Pb, Pmm2, ×48, 9.71, +327.3
Sr Pb Sr Pb Cd Pb Cd Sr Pb Pb Sr Pb, P4/nmm, ×12, 9.71, +328.1
Pb Pb Pb Sr Sr Sr Pb Sr Pb Cd Cd Pb, Pmm2, ×48, 9.71, +327.5
Cd Sr Pb Pb Sr Pb Cd Sr Pb Pb Sr Pb, Pmm2, ×24, 9.71, +327.2
Pb Pb Pb Sr Sr Cd Pb Sr Pb Sr Pb Cd, Pmma, ×24, 9.71, +327.5
Pb Pb Sr Sr Sr Pb Pb Pb Cd Pb Cd Sr, Pmm2, ×48, 9.71, +326.9
Sr Pb Pb Pb Sr Pb Cd Sr Pb Cd Pb Sr, Pmm2, ×48, 9.71, +327.8
Sr Pb Cd Pb Sr Pb Pb Sr Sr Pb Cd Pb, P4mm, ×12, 9.71, +326.4
Pb Pb Pb Sr Pb Cd Pb Sr Pb Cd Sr Sr, P4/mmm, ×12, 9.71, +326.8
Sr Cd Sr Pb Cd Pb Pb Sr Pb Pb Sr Pb, P4/mmm, ×12, 9.71, +326.9
Pb Sr Pb Sr Cd Pb Pb Sr Pb Cd Sr Pb, Pmma, ×24, 9.71, +327.2
Pb Pb Sr Pb Sr Pb Sr Pb Cd Pb Sr Cd, P4mm, ×24, 9.71, +327.1
Pb Pb Sr Sr Pb Cd Pb Sr Pb Cd Pb Sr, P4/nmm, ×12, 9.71, +327.3
Pb Pb Sr Pb Pb Sr Cd Cd Pb Pb Sr Sr, Pmm2, ×48, 9.71, +328.3
Pb Pb Pb Sr Cd Sr Pb Sr Pb Pb Cd Sr, Pmm2, ×48, 9.71, +328.1
Pb Pb Sr Pb Cd Pb Pb Pb Sr Sr Sr Cd, Pmm2, ×48, 9.71, +328.0
Sr Pb Cd Pb Sr Pb Pb Pb Cd Pb Sr Sr, Pmma, ×24, 9.71, +327.1
Pb Cd Sr Pb Pb Pb Sr Sr Cd Pb Sr Pb, Pmm2, ×48, 9.71, +328.1
Pb Pb Pb Sr Pb Pb Pb Sr Cd Sr Cd Sr, Pmm2, ×48, 9.71, +326.9
Pb Pb Sr Sr Pb Cd Pb Cd Pb Pb Sr Sr, P4mm, ×24, 9.70, +328.1
Pb Cd Pb Sr Sr Pb Pb Cd Pb Sr Sr Pb, Pmmm, ×12, 9.71, +326.5
Pb Pb Pb Sr Sr Cd Pb Pb Pb Cd Sr Sr, Pmm2, ×48, 9.71, +327.5
Pb Pb Pb Sr Sr Pb Cd Cd Pb Sr Sr Pb, Pmmm, ×24, 9.71, +327.9
Cd Cd Sr Pb Sr Pb Sr Sr Pb Pb Pb Pb, Pmm2, ×24, 9.71, +326.9
Pb Pb Pb Pb Sr Sr Pb Sr Sr Cd Pb Cd, Pmm2, ×48, 9.71, +327.6
Pb Sr Pb Pb Pb Pb Pb Sr Cd Sr Sr Cd, Pmmm, ×24, 9.71, +328.1
Cd Sr Sr Pb Sr Pb Cd Sr Pb Pb Pb Pb, Pmm2, ×48, 9.71, +327.0
Pb Pb Pb Sr Sr Pb Pb Sr Sr Cd Cd Pb, Pmm2, ×48, 9.71, +326.5
Pb Pb Cd Sr Cd Pb Pb Pb Pb Sr Sr Sr, Pmm2, ×48, 9.71, +327.3
Pb Sr Sr Cd Cd Pb Pb Sr Pb Sr Pb Pb, Pmm2, ×48, 9.71, +327.9
Pb Pb Pb Sr Pb Pb Pb Sr Cd Sr Sr Cd, Pmm2, ×48, 9.71, +328.1
Pb Sr Pb Pb Sr Pb Cd Cd Pb Sr Sr Pb, Pmm2, ×48, 9.71, +327.0
Pb Cd Sr Sr Cd Pb Pb Pb Pb Pb Sr Sr, P4mm, ×24, 9.70, +326.8
Pb Cd Pb Pb Sr Pb Sr Cd Pb Sr Sr Pb, Pmm2, ×48, 9.71, +326.9
Pb Sr Pb Cd Sr Pb Pb Pb Pb Cd Sr Sr, Pmm2, ×48, 9.71, +327.5
Cd Sr Cd Pb Sr Pb Pb Sr Pb Sr Pb Pb, Pmm2, ×48, 9.71, +328.3
Pb Pb Pb Pb Pb Pb Cd Sr Sr Sr Sr Cd, Pmmm, ×24, 9.71, +326.9
Pb Pb Sr Cd Cd Sr Pb Pb Pb Pb Sr Sr, Pmm2, ×48, 9.71, +327.4
Pb Sr Pb Pb Pb Pb Pb Sr Cd Sr Cd Sr, Pmm2, ×48, 9.71, +327.6
Pb Pb Sr Sr Pb Pb Cd Sr Cd Pb Sr Pb, Pmm2, ×48, 9.71, +327.7
Pb Sr Sr Cd Pb Pb Pb Sr Pb Cd Pb Sr, Pmm2, ×48, 9.71, +328.2
Pb Pb Sr Pb Sr Pb Sr Cd Sr Pb Cd Pb, Pmm2, ×48, 9.71, +327.2
Pb Cd Cd Sr Sr Pb Pb Sr Sr Pb Pb Pb, Pmm2, ×48, 9.71, +327.9
Pb Pb Sr Pb Pb Pb Cd Sr Sr Sr Pb Cd, Pmmm, ×24, 9.71, +327.7
Pb Pb Sr Cd Cd Pb Pb Pb Sr Pb Sr Sr, P4mm, ×24, 9.71, +328.1
Pb Pb Pb Pb Sr Pb Cd Cd Sr Sr Pb Sr, Pmm2, ×48, 9.71, +327.5
Pb Sr Pb Pb Sr Pb Cd Sr Cd Pb Sr Pb, Pmmm, ×24, 9.71, +328.1
Pb Cd Sr Sr Sr Pb Pb Pb Pb Cd Sr Pb, Pmm2, ×48, 9.71, +328.2
Pb Pb Sr Cd Pb Pb Pb Sr Sr Cd Sr Pb, Pmm2, ×48, 9.71, +328.1
Pb Sr Sr Pb Sr Pb Cd Cd Pb Sr Pb Pb, Pmm2, ×48, 9.71, +328.3
Pb Sr Pb Cd Sr Pb Pb Sr Sr Pb Cd Pb, Pmm2, ×48, 9.71, +328.1
Pb Pb Pb Pb Sr Pb Sr Cd Sr Cd Sr Pb, Pmm2, ×48, 9.71, +327.8
Pb Pb Pb Pb Sr Sr Pb Sr Sr Cd Cd Pb, P4mm, ×24, 9.71, +327.7
Pb Pb Sr Pb Cd Cd Sr Pb Pb Pb Sr Sr, Pmm2, ×48, 9.71, +328.0
Pb Pb Sr Sr Pb Pb Cd Sr Cd Pb Pb Sr, P-4m2, ×24, 9.71, +327.6
Cd Sr Sr Pb Sr Cd Pb Sr Pb Pb Pb Pb, Pmm2, ×48, 9.71, +328.3
Pb Cd Pb Pb Sr Pb Sr Cd Pb Sr Pb Sr, Pmm2, ×48, 9.71, +328.0
Pb Pb Sr Cd Pb Sr Pb Sr Pb Cd Pb Sr, Pmm2, ×48, 9.71, +327.8
Pb Pb Pb Cd Sr Cd Pb Pb Sr Pb Sr Sr, Pmm2, ×48, 9.71, +327.9
Pb Sr Sr Pb Cd Cd Pb Pb Pb Pb Sr Sr, Pmm2, ×48, 9.71, +328.0
Pb Pb Sr Sr Pb Pb Cd Cd Pb Pb Sr Sr, Pmma, ×24, 9.70, +327.8
Pb Cd Pb Cd Sr Pb Pb Sr Sr Sr Pb Pb, Pmmm, ×24, 9.71, +326.9
Pb Pb Sr Cd Pb Cd Pb Sr Sr Pb Pb Sr, Pmm2, ×48, 9.71, +328.3
Pb Sr Sr Pb Cd Pb Pb Cd Sr Pb Sr Pb, Pmm2, ×48, 9.71, +327.5
Pb Pb Pb Cd Sr Sr Pb Sr Pb Sr Pb Cd, Pmm2, ×48, 9.71, +327.8
Sr Pb Cd Pb Sr Pb Pb Sr Sr Pb Pb Cd, Pmm2, ×48, 9.71, +328.0
Pb Pb Pb Sr Pb Pb Cd Sr Pb Cd Sr Sr, Pmm2, ×48, 9.71, +326.8
Pb Cd Pb Sr Sr Pb Pb Sr Sr Pb Cd Pb, Pmm2, ×48, 9.71, +327.3
Pb Pb Cd Cd Sr Pb Pb Pb Sr Sr Sr Pb, Pmm2, ×48, 9.71, +327.7
Pb Pb Pb Cd Pb Sr Pb Sr Pb Cd Sr Sr, Pmmm, ×24, 9.71, +327.1
Pb Sr Sr Cd Sr Pb Pb Pb Cd Pb Sr Pb, P4mm, ×24, 9.71, +328.1
Pb Sr Sr Pb Pb Pb Pb Sr Cd Sr Cd Pb, Pmm2, ×48, 9.71, +328.2
Pb Sr Sr Pb Cd Sr Pb Sr Pb Pb Cd Pb, Pmm2, ×48, 9.71, +328.0
Pb Pb Sr Pb Sr Sr Pb Cd Sr Pb Cd Pb, P4mm, ×24, 9.71, +328.0
Cd Cd Pb Sr Sr Pb Pb Sr Pb Pb Pb Sr, Pmm2, ×48, 9.71, +327.5
Pb Pb Pb Sr Sr Pb Cd Sr Sr Pb Cd Pb, Pmm2, ×48, 9.71, +327.9
Sr Pb Sr Pb Sr Pb Pb Pb Cd Pb Sr Cd, Pmm2, ×48, 9.71, +328.3
Pb Cd Pb Pb Sr Pb Sr Sr Sr Pb Cd Pb, Pmm2, ×48, 9.71, +327.7
Pb Pb Pb Cd Cd Sr Pb Sr Pb Sr Sr Pb, Pmm2, ×48, 9.71, +328.0
Pb Sr Sr Cd Sr Pb Pb Cd Pb Sr Pb Pb, Pmm2, ×48, 9.71, +328.2
Pb Sr Pb Sr Cd Pb Pb Cd Pb Pb Sr Sr, Pmm2, ×48, 9.71, +328.1
Pb Pb Sr Sr Cd Pb Pb Pb Pb Sr Cd Sr, Pmm2, ×48, 9.71, +327.1
Pb Cd Sr Cd Sr Pb Pb Pb Sr Pb Sr Pb, P4/mmm, ×12, 9.71, +327.9
Pb Pb Pb Cd Sr Pb Pb Pb Sr Sr Sr Cd, P4mm, ×24, 9.71, +328.1
Sr Sr Cd Pb Pb Pb Sr Sr Cd Pb Pb Pb, Pmm2, ×24, 9.71, +327.0
Pb Pb Sr Sr Cd Cd Pb Pb Pb Pb Sr Sr, Pmma, ×24, 9.71, +326.1
Pb Pb Pb Pb Pb Cd Pb Sr Sr Sr Sr Cd, Pmm2, ×48, 9.71, +327.8
Pb Pb Cd Sr Cd Sr Pb Sr Pb Pb Pb Sr, Pmm2, ×48, 9.71, +328.1
Pb Cd Sr Pb Pb Pb Sr Cd Pb Pb Sr Sr, Pmm2, ×48, 9.71, +327.8
Sr Pb Sr Pb Pb Pb Pb Sr Cd Pb Cd Sr, Pmm2, ×48, 9.71, +327.6
Sr Cd Pb Cd Sr Pb Pb Sr Pb Pb Sr Pb, Pmm2, ×48, 9.71, +327.2
Sr Cd Sr Pb Sr Pb Pb Cd Pb Pb Sr Pb, Pmm2, ×48, 9.71, +327.1
Pb Pb Pb Sr Sr Pb Cd Cd Pb Sr Pb Sr, Pmm2, ×48, 9.71, +328.1
Pb Pb Pb Cd Sr Pb Sr Cd Pb Sr Sr Pb, Pmm2, ×48, 9.71, +328.2
Pb Sr Sr Pb Pb Pb Cd Sr Cd Pb Pb Sr, Pmm2, ×48, 9.71, +328.1
Pb Cd Pb Sr Sr Pb Pb Cd Pb Sr Pb Sr, Pmm2, ×48, 9.71, +327.3
Pb Pb Pb Pb Sr Sr Pb Cd Pb Sr Cd Sr, Pmm2, ×48, 9.71, +328.0

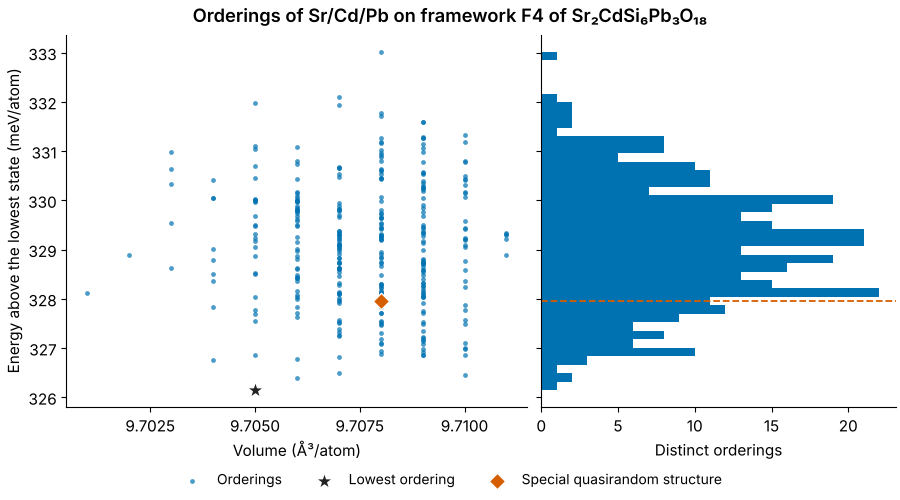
The 340 distinct orderings of Sr/Cd/Pb in the 60-atom cell of framework F4 lie from +326.1 to +333.0 meV/atom once relaxed. The special quasirandom structure lies at +328.0. The mean over all arrangements is +329.1.
